# Thermal conductivity of the lattice: TiRe6Si2O18, polymorph S1

The DFT runs are in VASP (r²SCAN+rVV10).

The nominal charges in TiRe6Si2O18 are Ti +4, Re +4, Si +4 and O -2.

The phonons here are calculated in the learned interatomic potential that was used for the structure search.

Phonons carry heat in two ways. Each mode travels as a particle until it is scattered, which gives κ = Σ c·v·v·τ/V from its heat capacity c, group velocity v and lifetime τ. Where branches lie closer together than their widths, heat also passes between them like a wave. That second part, the coherence, comes from the terms of the Green–Kubo formula that join two different branches at one wave vector, each weighted by a Lorentzian of their difference in frequency with the sum of their widths. It is negligible in simple crystals, but its share grows with temperature, and it can dominate in large or soft cells. Both need the modes' widths, and so the cubic part of the energy.

Polymorph S1's values are those of ordering S1 (P-31m, 27 atoms) alone. It stands for 100% of the weight at 300 K, which is its own and that of any other orderings that weren't calculated and are assigned to it. It is periodic, so disorder among the sites isn't included.

## Polymorph S1

The structure (27 atoms in the primitive cell) is at rest in the potential, and its harmonic constants come from a supercell of 3483 atoms.

### How anharmonic it is

Six supercells were drawn at each temperature from the harmonic phonons' own distribution of displacements, with zero-point motion and without modes under 0.3 THz. The measure is the rms of the force that the harmonic constants miss, over the rms of the whole force. The test's supercell is smaller than the phonons', and has harmonic constants of its own. Perturbation theory is taken here to be rough where that passes 0.4.

| T (K) | All atoms | O | Si | Ti | Re |
| --- | --- | --- | --- | --- | --- |
| 100 | 0.138 | 0.123 | 0.213 | 0.224 | 0.138 |
| 300 | 0.148 | 0.136 | 0.204 | 0.210 | 0.147 |
| 600 | 0.188 | 0.178 | 0.262 | 0.298 | 0.175 |

### Third-order force constants

Each atom of the primitive cell was moved by ±0.03 Å along each axis, together with each atom within 4.80 Å of it, in a supercell of 189 atoms. That took 52,884 supercells. From the force F on a third atom, Φ = −[F(+,+) − F(+,−) − F(−,+) + F(−,−)]/(4h²), where h is the step. The constants were kept for the 39,507 ordered sets of three atoms, the first in the primitive cell, that all lie within that range of one another. They should not depend on the order of the three, and averaging over the orders changed them by 0.44%. They should also sum to zero over any one atom, since moving the whole crystal costs nothing. The cut-off breaks that rule slightly, and restoring it changed them by 2.00%.

### Widths

A mode decays into two others, or merges with one, at a rate given by the golden rule, and its width is that rate over 2π. The sum runs over a mesh of 243 wave vectors, of which 31 are distinct, with tetrahedra for the conservation of energy. Natural isotopes add a width that doesn't depend on temperature. Widths here are full widths in THz, and a lifetime is τ = 1/(2π × width). These are the optical modes at Γ. The rule fails for a mode that is wider than its frequency, and overstates the isotopes' width in a flat branch. Modes within 0.005 THz, as those are that symmetry makes equal, share their mean width. No separate long-range electric term is added to the phonons, so the splitting of longitudinal from transverse optical modes is missing at Γ and rough near it.

| Mode | THz | Width at 100 K | 300 K | 600 K | From isotopes | Lifetime at 300 K (ps) |
| --- | --- | --- | --- | --- | --- | --- |
| 4 | 3.09 | 0.0014 | 0.0178 | 0.0453 | 0.0000 | 8.92 |
| 5 | 3.09 | 0.0014 | 0.0178 | 0.0453 | 0.0000 | 8.92 |
| 6 | 3.34 | 0.0006 | 0.0151 | 0.0439 | 0.0000 | 10.5 |
| 7 | 3.34 | 0.0006 | 0.0151 | 0.0439 | 0.0000 | 10.5 |
| 8 | 4.35 | 0.0007 | 0.0061 | 0.0154 | 0.0002 | 25.4 |
| 9 | 4.76 | 0.0003 | 0.0034 | 0.0087 | 0.0003 | 43.3 |
| 10 | 5.88 | 0.0005 | 0.0110 | 0.0316 | 0.0004 | 13.9 |
| 11 | 6.04 | 0.0005 | 0.0125 | 0.0366 | 0.0001 | 12.7 |
| 12 | 6.25 | 0.0003 | 0.0068 | 0.0218 | 0.0002 | 22.5 |
| 13 | 6.45 | 0.0058 | 0.0413 | 0.0988 | 0.0011 | 3.75 |
| 14 | 6.45 | 0.0058 | 0.0413 | 0.0988 | 0.0011 | 3.75 |
| 15 | 7.03 | 0.0019 | 0.0113 | 0.0270 | 0.0002 | 13.9 |
| 16 | 7.03 | 0.0019 | 0.0113 | 0.0270 | 0.0002 | 13.9 |
| 17 | 7.39 | 0.0011 | 0.0103 | 0.0280 | 0.0000 | 15.5 |
| 18 | 7.39 | 0.0011 | 0.0103 | 0.0280 | 0.0000 | 15.5 |
| 19 | 7.51 | 0.0040 | 0.0209 | 0.0468 | 0.0000 | 7.58 |
| 20 | 7.51 | 0.0040 | 0.0209 | 0.0468 | 0.0000 | 7.58 |
| 21 | 8.84 | 0.0026 | 0.0323 | 0.0906 | 0.0000 | 4.93 |
| 22 | 8.84 | 0.0026 | 0.0323 | 0.0906 | 0.0000 | 4.93 |
| 23 | 9.73 | 0.0098 | 0.0503 | 0.1206 | 0.0024 | 3.02 |
| 24 | 9.73 | 0.0098 | 0.0503 | 0.1206 | 0.0024 | 3.02 |
| 25 | 10.31 | 0.0052 | 0.0234 | 0.0562 | 0.0013 | 6.44 |
| 26 | 10.31 | 0.0052 | 0.0234 | 0.0562 | 0.0013 | 6.44 |
| 27 | 10.36 | 0.0129 | 0.0507 | 0.1132 | 0.0022 | 3.01 |
| 28 | 10.36 | 0.0129 | 0.0507 | 0.1132 | 0.0022 | 3.01 |
| 29 | 10.67 | 0.0114 | 0.0739 | 0.1789 | 0.0034 | 2.06 |
| 30 | 10.95 | 0.0054 | 0.0245 | 0.0566 | 0.0011 | 6.22 |
| 31 | 10.95 | 0.0054 | 0.0245 | 0.0566 | 0.0011 | 6.22 |
| 32 | 11.37 | 0.0053 | 0.0196 | 0.0432 | 0.0008 | 7.78 |
| 33 | 11.37 | 0.0053 | 0.0196 | 0.0432 | 0.0008 | 7.78 |
| 34 | 12.70 | 0.0148 | 0.0416 | 0.0877 | 0.0006 | 3.77 |
| 35 | 13.17 | 0.0078 | 0.0341 | 0.0773 | 0.0003 | 4.62 |
| 36 | 13.39 | 0.0182 | 0.0626 | 0.1395 | 0.0004 | 2.53 |
| 37 | 13.63 | 0.0091 | 0.0235 | 0.0487 | 0.0005 | 6.65 |
| 38 | 14.09 | 0.0168 | 0.0797 | 0.1785 | 0.0120 | 1.74 |
| 39 | 14.09 | 0.0168 | 0.0797 | 0.1785 | 0.0120 | 1.74 |
| 40 | 14.09 | 0.0168 | 0.0797 | 0.1785 | 0.0120 | 1.74 |
| 41 | 14.09 | 0.0168 | 0.0797 | 0.1785 | 0.0120 | 1.74 |
| 42 | 14.83 | 0.0241 | 0.0703 | 0.1480 | 0.0063 | 2.08 |
| 43 | 14.83 | 0.0241 | 0.0703 | 0.1480 | 0.0063 | 2.08 |
| 44 | 15.06 | 0.0192 | 0.0653 | 0.1440 | 0.0105 | 2.10 |
| 45 | 15.21 | 0.0175 | 0.0495 | 0.1057 | 0.0039 | 2.98 |
| 46 | 15.23 | 0.0155 | 0.0459 | 0.0978 | 0.0057 | 3.08 |
| 47 | 15.56 | 0.0218 | 0.0526 | 0.1056 | 0.0037 | 2.83 |
| 48 | 15.58 | 0.0240 | 0.0652 | 0.1345 | 0.0016 | 2.38 |
| 49 | 15.74 | 0.0219 | 0.0747 | 0.1616 | 0.0120 | 1.84 |
| 50 | 15.86 | 0.0158 | 0.0363 | 0.0724 | 0.0010 | 4.27 |
| 51 | 16.05 | 0.0485 | 0.1183 | 0.2401 | 0.0021 | 1.32 |
| 52 | 16.05 | 0.0485 | 0.1183 | 0.2401 | 0.0021 | 1.32 |
| 53 | 16.51 | 0.0187 | 0.0481 | 0.0979 | 0.0002 | 3.29 |
| 54 | 17.24 | 0.0122 | 0.0350 | 0.0730 | 0.0059 | 3.89 |
| 55 | 17.27 | 0.0125 | 0.0440 | 0.0948 | 0.0049 | 3.26 |
| 56 | 17.90 | 0.0458 | 0.1229 | 0.2558 | 0.0174 | 1.13 |
| 57 | 17.90 | 0.0458 | 0.1229 | 0.2558 | 0.0174 | 1.13 |
| 58 | 18.35 | 0.0570 | 0.1435 | 0.2937 | 0.0041 | 1.08 |
| 59 | 18.35 | 0.0570 | 0.1435 | 0.2937 | 0.0041 | 1.08 |
| 60 | 18.76 | 0.0333 | 0.0921 | 0.1914 | 0.0030 | 1.67 |
| 61 | 18.76 | 0.0333 | 0.0921 | 0.1914 | 0.0030 | 1.67 |
| 62 | 19.02 | 0.0356 | 0.1090 | 0.2300 | 0.0000 | 1.46 |
| 63 | 19.02 | 0.0356 | 0.1090 | 0.2300 | 0.0000 | 1.46 |
| 64 | 20.30 | 0.0810 | 0.1430 | 0.2618 | 0.0008 | 1.11 |
| 65 | 20.30 | 0.0810 | 0.1430 | 0.2618 | 0.0008 | 1.11 |
| 66 | 21.15 | 0.2295 | 0.3687 | 0.6615 | 0.0139 | 0.416 |
| 67 | 21.15 | 0.2295 | 0.3687 | 0.6615 | 0.0139 | 0.416 |
| 68 | 21.67 | 0.0615 | 0.1260 | 0.2394 | 0.0026 | 1.24 |
| 69 | 21.69 | 0.1238 | 0.2169 | 0.3977 | 0.0046 | 0.719 |
| 70 | 21.69 | 0.1238 | 0.2169 | 0.3977 | 0.0046 | 0.719 |
| 71 | 22.01 | 0.1354 | 0.2323 | 0.4201 | 0.0035 | 0.675 |
| 72 | 22.01 | 0.1354 | 0.2323 | 0.4201 | 0.0035 | 0.675 |
| 73 | 24.30 | 0.1315 | 0.2098 | 0.3685 | 0.0000 | 0.759 |
| 74 | 24.30 | 0.1315 | 0.2098 | 0.3685 | 0.0000 | 0.759 |
| 75 | 24.47 | 0.1486 | 0.2297 | 0.3990 | 0.0108 | 0.662 |
| 76 | 24.47 | 0.1299 | 0.2000 | 0.3470 | 0.0086 | 0.763 |
| 77 | 25.41 | 0.1341 | 0.1990 | 0.3402 | 0.0016 | 0.793 |
| 78 | 25.91 | 0.1293 | 0.1906 | 0.3246 | 0.0010 | 0.831 |
| 79 | 26.70 | 0.1218 | 0.1951 | 0.3390 | 0.0000 | 0.816 |
| 80 | 27.96 | 0.3187 | 0.4328 | 0.7120 | 0.0051 | 0.363 |
| 81 | 28.10 | 0.2981 | 0.4264 | 0.7128 | 0.0000 | 0.373 |

Over the whole mesh at 300 K, with the branches numbered by frequency and the means weighted by heat capacity:

| Branch | Mean THz | Heat capacity (kJ/(m³ K)) | Mean speed (km/s) | Mean width (THz) | Particle conductivity (mW/(m K)) |
| --- | --- | --- | --- | --- | --- |
| 1 | 3.27 | 52.5 | 2.456 | 0.0070 | 5353.2 |
| 2 | 3.54 | 52.3 | 2.626 | 0.0079 | 4538.7 |
| 3 | 3.74 | 52.2 | 2.324 | 0.0076 | 5312.5 |
| 4 | 3.93 | 52.2 | 2.040 | 0.0091 | 1748.6 |
| 5 | 4.27 | 51.9 | 2.151 | 0.0094 | 2461.7 |
| 6 | 4.43 | 51.8 | 1.466 | 0.0089 | 1261.5 |
| 7 | 4.71 | 51.5 | 1.669 | 0.0110 | 1318.7 |
| 8 | 4.99 | 51.2 | 1.538 | 0.0109 | 966.2 |
| 9 | 5.20 | 51.0 | 0.987 | 0.0111 | 355.2 |
| 10 | 5.52 | 50.6 | 0.787 | 0.0127 | 165.5 |
| 11 | 5.64 | 50.5 | 0.786 | 0.0128 | 160.4 |
| 12 | 5.86 | 50.2 | 0.703 | 0.0108 | 145.5 |
| 13 | 6.05 | 50.0 | 0.633 | 0.0175 | 89.4 |
| 14 | 6.28 | 49.7 | 0.900 | 0.0171 | 206.9 |
| 15 | 6.51 | 49.4 | 0.922 | 0.0125 | 212.0 |
| 16 | 6.66 | 49.2 | 0.902 | 0.0135 | 199.9 |
| 17 | 6.87 | 48.9 | 0.811 | 0.0140 | 154.1 |
| 18 | 7.16 | 48.5 | 0.840 | 0.0154 | 145.7 |
| 19 | 7.88 | 47.4 | 0.531 | 0.0523 | 26.9 |
| 20 | 8.09 | 47.1 | 0.573 | 0.0539 | 25.8 |
| 21 | 9.42 | 44.9 | 0.887 | 0.0454 | 56.6 |
| 22 | 9.56 | 44.6 | 0.947 | 0.0594 | 48.6 |
| 23 | 9.77 | 44.3 | 0.653 | 0.0477 | 31.3 |
| 24 | 9.87 | 44.1 | 0.827 | 0.0427 | 49.8 |
| 25 | 10.11 | 43.6 | 0.635 | 0.0432 | 28.5 |
| 26 | 10.22 | 43.4 | 0.689 | 0.0399 | 35.3 |
| 27 | 10.40 | 43.1 | 0.549 | 0.0383 | 22.3 |
| 28 | 10.58 | 42.8 | 0.694 | 0.0404 | 36.7 |
| 29 | 10.72 | 42.5 | 0.702 | 0.0350 | 36.0 |
| 30 | 10.95 | 42.1 | 0.686 | 0.0406 | 31.9 |
| 31 | 11.12 | 41.8 | 0.583 | 0.0537 | 17.2 |
| 32 | 11.31 | 41.4 | 0.388 | 0.0514 | 7.7 |
| 33 | 11.49 | 41.1 | 0.737 | 0.0556 | 24.3 |
| 34 | 12.07 | 40.0 | 1.048 | 0.0586 | 44.0 |
| 35 | 12.45 | 39.2 | 0.756 | 0.0315 | 49.1 |
| 36 | 12.84 | 38.5 | 0.606 | 0.0643 | 17.9 |
| 37 | 13.11 | 37.9 | 0.563 | 0.0594 | 13.8 |
| 38 | 13.83 | 36.5 | 0.496 | 0.0449 | 14.1 |
| 39 | 14.27 | 35.6 | 0.222 | 0.0675 | 1.5 |
| 40 | 14.36 | 35.4 | 0.343 | 0.0724 | 3.6 |
| 41 | 14.46 | 35.2 | 0.440 | 0.0711 | 5.9 |
| 42 | 14.67 | 34.8 | 0.365 | 0.0938 | 3.2 |
| 43 | 14.78 | 34.6 | 0.386 | 0.1058 | 3.7 |
| 44 | 14.89 | 34.4 | 0.315 | 0.0815 | 3.6 |
| 45 | 15.06 | 34.0 | 0.441 | 0.0888 | 5.9 |
| 46 | 15.18 | 33.8 | 0.424 | 0.0670 | 5.5 |
| 47 | 15.26 | 33.6 | 0.378 | 0.0705 | 4.6 |
| 48 | 15.33 | 33.5 | 0.349 | 0.0746 | 3.2 |
| 49 | 15.38 | 33.4 | 0.470 | 0.0772 | 7.1 |
| 50 | 15.47 | 33.2 | 0.410 | 0.0665 | 6.5 |
| 51 | 15.63 | 32.9 | 0.598 | 0.0911 | 11.6 |
| 52 | 16.20 | 31.8 | 0.388 | 0.1279 | 2.6 |
| 53 | 16.53 | 31.1 | 0.430 | 0.0990 | 3.9 |
| 54 | 17.05 | 30.1 | 0.179 | 0.0619 | 1.0 |
| 55 | 17.28 | 29.6 | 0.233 | 0.0660 | 1.6 |
| 56 | 17.89 | 28.5 | 0.185 | 0.1527 | 0.4 |
| 57 | 18.05 | 28.2 | 0.358 | 0.1570 | 1.5 |
| 58 | 18.19 | 27.9 | 0.397 | 0.1824 | 1.5 |
| 59 | 18.38 | 27.5 | 0.592 | 0.1357 | 4.5 |
| 60 | 18.63 | 27.0 | 0.243 | 0.0991 | 1.0 |
| 61 | 18.72 | 26.9 | 0.187 | 0.1072 | 0.8 |
| 62 | 18.85 | 26.6 | 0.171 | 0.1128 | 0.5 |
| 63 | 18.90 | 26.5 | 0.211 | 0.1119 | 0.6 |
| 64 | 20.43 | 23.7 | 0.373 | 0.1693 | 1.3 |
| 65 | 20.57 | 23.5 | 0.919 | 0.1717 | 7.6 |
| 66 | 20.94 | 22.9 | 0.772 | 0.2525 | 3.9 |
| 67 | 21.09 | 22.6 | 0.725 | 0.3071 | 2.9 |
| 68 | 21.24 | 22.3 | 0.624 | 0.2940 | 3.2 |
| 69 | 21.79 | 21.4 | 0.840 | 0.2096 | 4.7 |
| 70 | 22.17 | 20.8 | 0.958 | 0.2127 | 5.9 |
| 71 | 22.52 | 20.2 | 0.958 | 0.2258 | 6.1 |
| 72 | 22.92 | 19.6 | 1.433 | 0.2210 | 12.6 |
| 73 | 24.06 | 17.8 | 0.634 | 0.1508 | 2.9 |
| 74 | 24.44 | 17.2 | 0.463 | 0.2142 | 1.2 |
| 75 | 24.58 | 17.0 | 0.528 | 0.2206 | 1.7 |
| 76 | 24.85 | 16.6 | 0.895 | 0.2456 | 3.4 |
| 77 | 25.03 | 16.4 | 0.758 | 0.2812 | 2.9 |
| 78 | 25.42 | 15.8 | 0.828 | 0.2462 | 2.7 |
| 79 | 26.02 | 15.0 | 0.337 | 0.2991 | 1.8 |
| 80 | 27.71 | 12.9 | 0.213 | 0.3614 | 0.1 |
| 81 | 27.84 | 12.8 | 0.248 | 0.3455 | 0.2 |

The heat capacity comes to 2.88 MJ/(m³ K), and the last column to 25.6 W/(m K). The mean mode moves at 0.82 km/s and has a width of 0.072 THz, against a mean spacing between branches of 28.09/81 = 0.35 THz. Weighted by the particle conductivity, the median speed is 3.75 km/s, the median lifetime 26 ps and the median mean free path 112 nm.

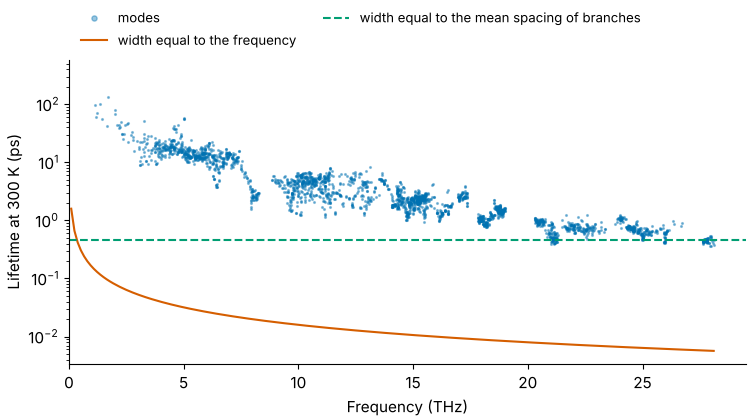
The lifetimes at 300 K of 2,500 modes of S1, picked at random from the mesh's distinct wave vectors. Modes below the dashed line overlap their neighbours, as do some above it where branches crowd. Below the solid line a mode would hardly oscillate, and none of those drawn lies there.

### The conductivity

Conductivities are in W/(m K). x, y and z are the Cartesian axes in which the conventional cell's unit vectors are a = (1.000, 0.000, 0.000), b = (−0.500, 0.866, 0.000), c = (0.000, 0.000, 1.000).

| T (K) | xx | yy | zz | yz | xz | xy | Mean as particles | Mean between branches | Mean in total | Width ÷ frequency, capped at 100%, mean by heat capacity |
| --- | --- | --- | --- | --- | --- | --- | --- | --- | --- | --- |
| 50 | 729.115 | 729.115 | 709.587 | 0.000 | 0.000 | 0.000 | 722.596 | 0.010 | 722.606 | 0.0% |
| 100 | 188.939 | 188.939 | 131.616 | 0.000 | 0.000 | 0.000 | 169.747 | 0.085 | 169.832 | 0.0% |
| 150 | 89.043 | 89.043 | 57.373 | 0.000 | 0.000 | 0.000 | 78.325 | 0.161 | 78.486 | 0.1% |
| 200 | 54.399 | 54.399 | 34.393 | 0.000 | 0.000 | 0.000 | 47.515 | 0.216 | 47.730 | 0.2% |
| 300 | 29.539 | 29.539 | 18.536 | 0.000 | 0.000 | 0.000 | 25.564 | 0.307 | 25.871 | 0.4% |
| 400 | 20.315 | 20.315 | 12.766 | 0.000 | 0.000 | 0.000 | 17.419 | 0.379 | 17.798 | 0.6% |
| 500 | 15.616 | 15.616 | 9.856 | 0.000 | 0.000 | 0.000 | 13.263 | 0.433 | 13.696 | 0.8% |
| 600 | 12.772 | 12.772 | 8.108 | 0.000 | 0.000 | 0.000 | 10.743 | 0.474 | 11.217 | 1.0% |
| 750 | 10.119 | 10.119 | 6.489 | 0.000 | 0.000 | 0.000 | 8.391 | 0.518 | 8.909 | 1.3% |
| 900 | 8.440 | 8.440 | 5.470 | 0.000 | 0.000 | 0.000 | 6.900 | 0.550 | 7.450 | 1.6% |

At 300 K the principal values are 18.5, 29.5 and 29.5, and the terms between branches give 1% of the mean. From 300 to 600 K the mean goes as T to the power −1.21, where particles with a classical heat capacity would give −1. The value at 50 K hangs on few modes, and is the least sure.

With the heat capacity C, the mean conductivity gives the diffusivity κ/C, which sets how fast a change of temperature spreads, and the effusivity √(κC), which sets how much heat a surface takes up.

| T (K) | κ (W/(m K)) | C (MJ/(m³ K)) | Diffusivity (mm²/s) | Effusivity (W √s/(m² K)) |
| --- | --- | --- | --- | --- |
| 100 | 170 | 0.805 | 211 | 11690 |
| 300 | 25.9 | 2.88 | 8.97 | 8640 |
| 600 | 11.2 | 3.87 | 2.90 | 6590 |

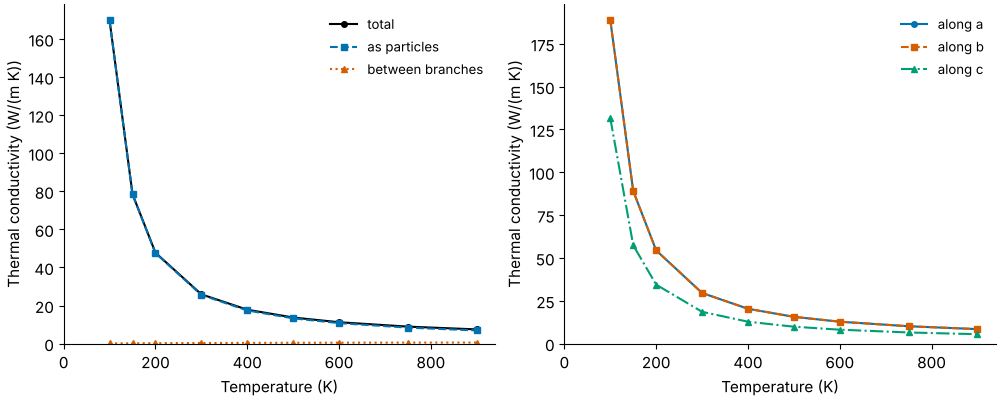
The lattice's thermal conductivity of S1, from the first run (on a mesh, with Lorentzian lines), as the mean over directions with its two parts (left), and in total along the conventional cell's axes (right).

### Which phonons carry it

| Frequency (THz) | Particle conductivity at 300 K (mW/(m K)) |
| --- | --- |
| 0.00 to 1.41 | 2372.2 |
| 1.41 to 2.81 | 9280.2 |
| 2.81 to 4.22 | 8095.0 |
| 4.22 to 5.62 | 3811.3 |
| 5.62 to 7.03 | 1087.6 |
| 7.03 to 8.43 | 202.4 |
| 8.43 to 9.84 | 145.6 |
| 9.84 to 11.24 | 249.1 |
| 11.24 to 12.65 | 103.2 |
| 12.65 to 14.05 | 66.1 |
| 14.05 to 15.46 | 47.3 |
| 15.46 to 16.86 | 26.3 |
| 16.86 to 18.27 | 6.4 |
| 18.27 to 19.67 | 7.0 |
| 19.67 to 21.08 | 13.5 |
| 21.08 to 22.48 | 19.6 |
| 22.48 to 23.89 | 15.2 |
| 23.89 to 25.30 | 12.7 |
| 25.30 to 26.70 | 3.6 |
| 26.70 to 28.11 | 0.3 |

| Mean free path up to (nm) | Share of the particle conductivity |
| --- | --- |
| 0.96 | 0.3% |
| 1.9 | 0.7% |
| 3.9 | 1.8% |
| 7.7 | 3.6% |
| 15 | 7.6% |
| 31 | 16.7% |
| 62 | 34.5% |
| 124 | 51.2% |
| 247 | 75.0% |
| 495 | 89.7% |

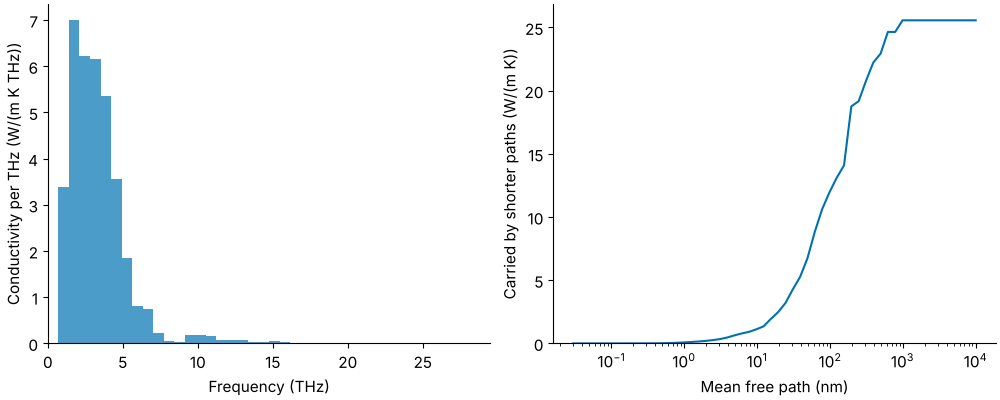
Which phonons of S1 carry the particle part of the conductivity at 300 K, by frequency (left) and accumulated over mean free path (right). Half of it comes from under 2.8 THz, and half from paths shorter than 112 nm.

Walls a distance L apart add a rate of about v/L to each mode. This is the mean conductivity with them, taking the terms between branches as unchanged, beside that of an isotopically pure crystal.

| T (K) | Large crystal | L = 10 nm | L = 30 nm | L = 100 nm | L = 1,000 nm | No isotopes |
| --- | --- | --- | --- | --- | --- | --- |
| 100 | 170 | 3.14 | 8.26 | 21.9 | 85.8 | 182 |
| 300 | 25.9 | 3.91 | 7.42 | 12.9 | 22.4 | 26.1 |
| 600 | 11.2 | 3.23 | 5.18 | 7.57 | 10.5 | 11.3 |

### Convergence

At 300 K, as means over directions in W/(m K):

| Run | Wave vectors | Range of the constants (Å) | As particles | Between branches | Total |
| --- | --- | --- | --- | --- | --- |
| Main | 243 | 4.80 | 25.564 | 0.307 | 25.871 |
| Coarser mesh | 98 | 4.80 | 19.502 | 0.436 | 19.938 |
| Coarser mesh and shorter range | 98 | 3.94 | 18.461 | 0.437 | 18.898 |

The bar below also uses the test against r²SCAN+rVV10 that was made for the thermal expansion, in which the potential's harmonic forces were 1.01 times DFT's, and its anharmonic ones 0.99 times.

The runs' differences give an error bar on the mean at 300 K. Where the finer mesh gives more, what a mesh misses is taken to go as its spacing. The particle part goes as the harmonic constants to the power 3.5, over the square of the cubic ones, and the coherence roughly as the root of the harmonic ones. Scaling each set to match DFT's forces gives the last two rows.

| Source | Arithmetic | Change (W/(m K)) |
| --- | --- | --- |
| Mesh, carried on to an endless one | (25.871 − 19.938)/(∛(243/98) − 1) | 16.783 |
| Range of the constants | 18.898 − 19.938 | −1.040 |
| The potential against DFT, in the particle part | 25.564 × (0.99²/1.01^3.5 − 1) | −1.366 |
| The potential against DFT, in the coherence | 0.307 × (1/√1.01 − 1) | −0.002 |

The root of the sum of their squares is 16.871 W/(m K).

A finite mesh misses the longest sound waves, and relaxation times treat collisions that keep the crystal momentum as if they resisted the flow. Both tend to make the value too low, and leaving out four-phonon scattering and defects makes it too high.

## The polymorph's values

At 300 K the mean is 26 ± 17 W/(m K). That bar is the mean's alone, and covers the mesh and the range of the third-order constants, and the potential's difference from DFT. It doesn't cover the harmonic supercell's size, four-phonon scattering, the shift of frequencies with temperature or defects, which may matter more.

At 300 K S1 conducts 29.5, 29.5 and 18.5 W/(m K) along its conventional axes a, b and c. Half of its particle part comes from mean free paths under 112 nm, and grains of 30 nm would bring the mean down to 7.42 W/(m K).

In S1 a coarser mesh changes the value at 300 K by −23%, so it isn't converged to better than that. No separate long-range electric term is added to the phonons, so the splitting of longitudinal from transverse optical modes is missing at Γ and rough near it. The values are for a perfect crystal, and assume that the phase survives at each temperature.




Further known sources of error: the mesh of k-points or wave vectors.